# The statistical mechanics of YbTi6CoSbAuF36

The nominal charges in YbTi6CoSbAuF36 are Yb +3, Ti +4, Co +3, Sb +3, Au +3 and F -1. This works out the orderings within each of its polymorphs, which polymorph is lowest at each temperature, and whether it would split into other compounds. These energies come from a learned interatomic potential, not from DFT, and are for static structures at zero pressure. Heights are in meV per atom above the lowest state that the search found. A structure is given by its space group, its conventional cell in Å and degrees, and one atom of each site, with its Wyckoff position and fractional coordinates. Wave vectors and meshes refer to the primitive cell that was calculated, which isn't always the one printed. An atom's neighbours are those within 1.2 times the distance of its nearest, with each distance scaled by the two atoms' covalent radii, and any within the sum of those radii.

## Exchanges

The energy in eV to exchange two atoms and relax, from the cheapest to the dearest exchange tried:
In S1, in a cell of 46 atoms: Ti with Co, 2.50 to 3.32; Ti with Sb, 1.17 to 1.82; Ti with Yb, 0.93 to 3.61; Ti with Au, 0.75 to 3.67; Co with Sb, 4.61; Co with Yb, 0.38; Co with Au, 0.69; Sb with Yb, 5.61; Sb with Au, 4.64; Yb with Au, 0.73.
In S5, in a cell of 46 atoms: Ti with Co, 2.38 to 3.66; Ti with Sb, 0.20 to 0.93; Ti with Yb, 1.88 to 2.70; Ti with Au, 2.42 to 3.57; Co with Sb, 4.77; Co with Yb, 1.16; Co with Au, 0.27; Sb with Yb, 1.92; Sb with Au, 4.11; Yb with Au, 0.57.
In S7, in a cell of 46 atoms: Ti with Co, 2.27 to 3.32; Ti with Sb, 0.60 to 1.47; Ti with Yb, 0.80 to 4.63; Ti with Au, 2.13 to 3.96; Co with Sb, 5.14; Co with Yb, 0.43; Co with Au, 0.53; Sb with Yb, 6.95; Sb with Au, 4.32; Yb with Au, 0.09.
In S3137, in a cell of 46 atoms: Ti with Co, 0.21 to 0.83; Ti with Sb, -0.58 to 0.36; Ti with Yb, 1.99 to 2.57; Ti with Au, 0.39 to 2.52; Co with Sb, 0.78; Co with Yb, 1.33; Co with Au, 1.32; Sb with Yb, 0.61; Sb with Au, 1.94; Yb with Au, 3.09.

## Framework F1

Framework F1 was taken from state S1. In its cell of 46 atoms, Co, Sb, Yb and Au share sites, which gives 24 arrangements. With the shared sites taken as alike it has space group P1, and 1 symmetry operations map the cell on itself. Symmetry leaves 24 distinct ones, and all were relaxed. In 2 the atoms left the framework as they relaxed.

At 300 K, kT = 0.02585 eV. For F1, the 10 largest terms g exp(−ΔE/kT), with ΔE in eV for the cell of 46 atoms above its lowest ordering, and g the number of arrangements that an ordering stands for:
1 × exp(−0.0000/0.02585) = 1
1 × exp(−0.6063/0.02585) = 6.53e-11
1 × exp(−0.6508/0.02585) = 1.169e-11
1 × exp(−0.7280/0.02585) = 5.881e-13
1 × exp(−0.8324/0.02585) = 1.039e-14
1 × exp(−1.0193/0.02585) = 7.534e-18
1 × exp(−2.7309/0.02585) = 1.328e-46
1 × exp(−3.7647/0.02585) = 5.692e-64
1 × exp(−3.8312/0.02585) = 4.359e-65
1 × exp(−4.2909/0.02585) = 8.234e-73
The other 14 orderings add 0.
Z = 1, so F = −kT ln Z = 0.0000 eV for the cell, or 0.00 meV/atom. The mean ΔE is 0.0000 eV, so S = ln Z + ⟨ΔE⟩/kT = 0.000 + 0.000 = 0.000 k for the cell, against ln 24 = 3.178 k for a random arrangement.

At 900 K, kT = 0.07756 eV. For F1, the 10 largest terms g exp(−ΔE/kT), with ΔE in eV for the cell of 46 atoms above its lowest ordering, and g the number of arrangements that an ordering stands for:
1 × exp(−0.0000/0.07756) = 1
1 × exp(−0.6063/0.07756) = 0.0004027
1 × exp(−0.6508/0.07756) = 0.0002269
1 × exp(−0.7280/0.07756) = 8.378e-05
1 × exp(−0.8324/0.07756) = 2.182e-05
1 × exp(−1.0193/0.07756) = 1.96e-06
1 × exp(−2.7309/0.07756) = 5.102e-16
1 × exp(−3.7647/0.07756) = 8.288e-22
1 × exp(−3.8312/0.07756) = 3.519e-22
1 × exp(−4.2909/0.07756) = 9.373e-25
The other 14 orderings add 0.
Z = 1.001, so F = −kT ln Z = -0.0001 eV for the cell, or 0.00 meV/atom. The mean ΔE is 0.0005 eV, so S = ln Z + ⟨ΔE⟩/kT = 0.001 + 0.006 = 0.007 k for the cell, against ln 24 = 3.178 k for a random arrangement.

For F1 against temperature: the mean energy and the free energy of the arrangements (meV/atom above the lowest state, without vibrations), their entropy and heat capacity (k per atom), the lowest ordering's share, and the Warren–Cowley parameters of nearest shared sites (Co-Sb, Co-Yb, Co-Au, Sb-Yb, Sb-Au, Yb-Au), which are negative where unlike neighbours are commoner than by chance. Where the atoms' sizes differ much, that shell can miss the longer bonds, and since the parameters are normalised by the overall composition they can then pass their usual bounds. An ordering's symmetry copies count as arrangements here. A random arrangement's entropy is 0.069 k per atom.
100 K: E 0.0, F 0.0, S 0.000, C 0.000, lowest 100%, α -4.33 1.00 1.00 -1.67 1.00 1.00
200 K: E 0.0, F 0.0, S 0.000, C 0.000, lowest 100%, α -4.33 1.00 1.00 -1.67 1.00 1.00
300 K: E 0.0, F 0.0, S 0.000, C 0.000, lowest 100%, α -4.33 1.00 1.00 -1.67 1.00 1.00
450 K: E 0.0, F 0.0, S 0.000, C 0.000, lowest 100%, α -4.33 1.00 1.00 -1.67 1.00 1.00
600 K: E 0.0, F 0.0, S 0.000, C 0.000, lowest 100%, α -4.33 1.00 1.00 -1.67 1.00 1.00
750 K: E 0.0, F 0.0, S 0.000, C 0.000, lowest 100%, α -4.33 1.00 1.00 -1.67 1.00 1.00
900 K: E 0.0, F 0.0, S 0.000, C 0.001, lowest 100%, α -4.33 1.00 1.00 -1.67 1.00 1.00
1050 K: E 0.0, F 0.0, S 0.000, C 0.003, lowest 100%, α -4.33 1.00 1.00 -1.67 0.99 1.00
1200 K: E +0.1, F 0.0, S 0.001, C 0.005, lowest 99%, α -4.32 1.00 1.00 -1.67 0.99 1.00
1500 K: E +0.3, F -0.1, S 0.003, C 0.012, lowest 98%, α -4.27 1.00 1.00 -1.68 0.95 1.00
1800 K: E +0.7, F -0.2, S 0.006, C 0.019, lowest 95%, α -4.19 1.00 1.00 -1.69 0.87 1.00

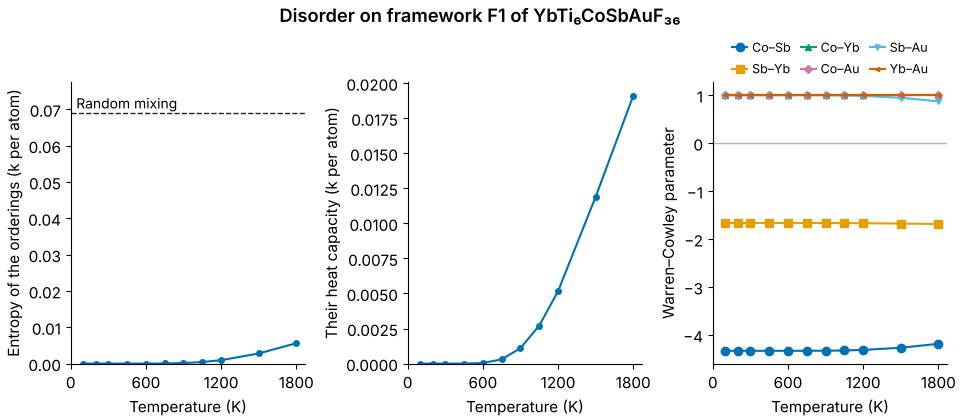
The orderings of framework F1 in equilibrium, without vibrations. Their entropy is 0.000 k per atom at 300 K and 0.000 at 900 K, against 0.069 for random mixing. A negative Warren–Cowley parameter means that unlike neighbours are commoner than by chance.

The lowest ordering of F1:
P1; a 5.351, b 11.313, c 11.720, α 107.4, β 91.5, γ 93.6
Yb 0.555 0.509 0.339
Ti 0.030 0.515 0.082
Ti 0.543 0.673 0.952
Ti 0.090 0.652 0.592
Ti 0.825 0.825 0.266
Ti 0.965 0.985 0.712
Ti 0.060 0.310 0.459
Co 0.059 0.918 0.998
Sb 0.606 0.165 0.103
Au 0.520 0.136 0.578
F 0.082 0.475 0.580
F 0.025 0.688 0.170
F 0.069 0.869 0.374
F 0.970 0.908 0.163
F 0.757 0.551 0.989
F 0.863 0.379 0.367
F 0.742 0.016 0.008
F 0.461 0.310 0.196
F 0.547 0.214 0.969
F 0.927 0.240 0.134
F 0.285 0.073 0.070
F 0.624 0.112 0.238
F 0.673 0.696 0.320
F 0.281 0.028 0.649
F 0.243 0.259 0.577
F 0.507 0.578 0.806
F 0.292 0.512 0.186
F 0.776 0.603 0.496
F 0.677 0.921 0.741
F 0.091 0.168 0.353
F 0.041 0.368 0.983
F 0.824 0.765 0.939
F 0.397 0.691 0.650
F 0.579 0.748 0.125
F 0.939 0.140 0.796
F 0.947 0.669 0.727
F 0.612 0.932 0.334
F 0.032 0.817 0.597
F 0.363 0.376 0.417
F 0.801 0.480 0.184
F 0.768 0.262 0.524
F 0.241 0.602 0.432
F 0.260 0.577 0.988
F 0.125 0.942 0.836
F 0.808 0.020 0.575
F 0.337 0.796 0.952
Yb has 8 F at 2.12–2.39 Å; Ti has 6 F at 1.72–2.04 Å; Co has 6 F at 2.00–2.07 Å; Sb has 6 F at 1.85–1.92 Å; Au has 4 F at 2.07–2.13 Å.
Volume 14.68 Å³/atom. Energy 0.0 meV/atom.

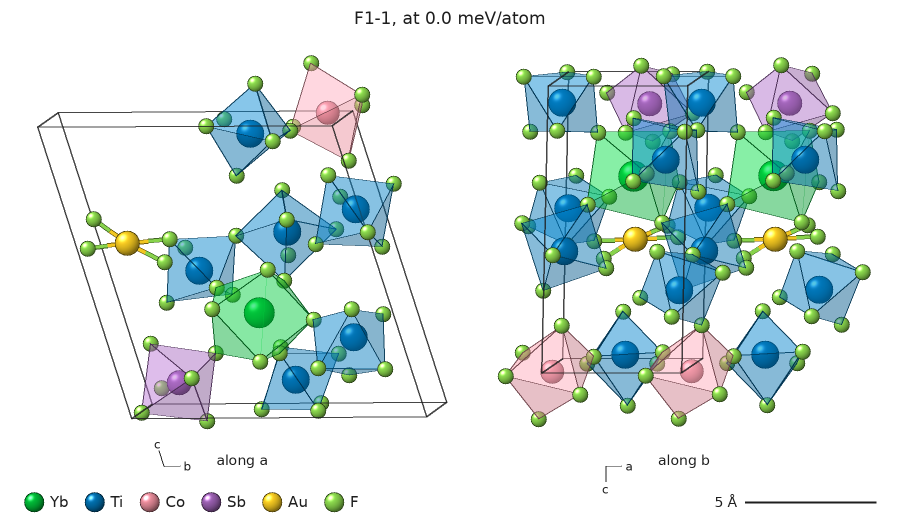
F1-1, at 0.0 meV/atom, seen along a (left) and along b (right), with its conventional cell outlined. Polyhedra are drawn round Yb, Ti, Co and Sb.

The special quasirandom structure of F1, relaxed:
P1; a 5.340, b 11.499, c 12.147, α 64.6, β 85.6, γ 90.0
Yb 0.980 0.115 0.954
Ti 0.934 0.480 0.105
Ti 0.466 0.367 0.958
Ti 0.896 0.339 0.613
Ti 0.171 0.141 0.265
Ti 0.076 0.994 0.703
Ti 0.881 0.697 0.462
Co 0.598 0.966 0.497
Sb 0.404 0.512 0.360
Au 0.450 0.853 0.084
F 0.877 0.518 0.596
F 0.969 0.289 0.182
F 0.898 0.051 0.373
F 0.052 0.091 0.147
F 0.261 0.470 0.013
F 0.105 0.617 0.372
F 0.337 0.041 0.963
F 0.565 0.664 0.214
F 0.547 0.822 0.946
F 0.137 0.769 0.099
F 0.768 0.946 0.072
F 0.352 0.879 0.225
F 0.253 0.225 0.350
F 0.788 0.967 0.628
F 0.670 0.779 0.533
F 0.494 0.476 0.806
F 0.638 0.448 0.191
F 0.234 0.400 0.546
F 0.350 0.070 0.717
F 0.858 0.821 0.318
F 0.907 0.637 0.003
F 0.177 0.289 0.947
F 0.599 0.300 0.692
F 0.429 0.240 0.137
F 0.114 0.834 0.796
F 0.035 0.270 0.765
F 0.400 0.019 0.341
F 0.964 0.185 0.601
F 0.566 0.610 0.440
F 0.110 0.499 0.217
F 0.146 0.742 0.511
F 0.788 0.398 0.459
F 0.764 0.432 0.988
F 0.907 0.026 0.830
F 0.265 0.984 0.565
F 0.658 0.238 0.945
Yb has 7 F at 2.08–2.30 Å; Ti has 6 F at 1.71–2.12 Å; Co has 5 F at 1.95–2.10 Å; Sb has 4 F at 2.02–2.18 Å; Au has 6 F at 1.88–2.18 Å.
Volume 14.60 Å³/atom. Energy +103.5 meV/atom.

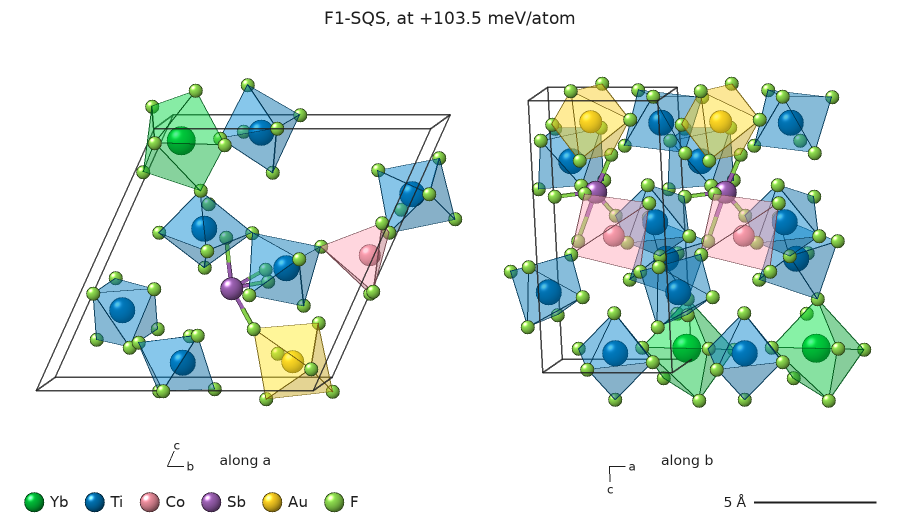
F1-SQS, at +103.5 meV/atom, seen along a (left) and along b (right), with its conventional cell outlined. Polyhedra are drawn round Yb, Ti, Co and Au.

## Framework F2

Framework F2 was taken from state S5. In its cell of 46 atoms, Ti, Co, Sb, Yb and Au share sites, which gives 5040 arrangements. With the shared sites taken as alike it has space group P1, and 1 symmetry operations map the cell on itself. 512 distinct ones were relaxed. A lattice cluster expansion proposed most of them, by importance sampling, but every energy is the potential's own. In 247 the atoms left the framework as they relaxed.

At 300 K, kT = 0.02585 eV. For F2, the 10 largest terms g exp(−ΔE/kT), with ΔE in eV for the cell of 46 atoms above its lowest ordering, and g the number of arrangements that an ordering stands for:
1 × exp(−0.0000/0.02585) = 1
1 × exp(−0.2002/0.02585) = 0.0004334
1 × exp(−0.2525/0.02585) = 5.722e-05
1 × exp(−0.2659/0.02585) = 3.409e-05
1 × exp(−0.3240/0.02585) = 3.609e-06
1 × exp(−0.3905/0.02585) = 2.754e-07
1 × exp(−0.5391/0.02585) = 8.774e-10
1 × exp(−0.5646/0.02585) = 3.274e-10
1 × exp(−0.5746/0.02585) = 2.221e-10
1 × exp(−0.6802/0.02585) = 3.749e-12
The other 502 orderings add 5.953e-12.
Z = 1.001, so F = −kT ln Z = 0.0000 eV for the cell, or 0.00 meV/atom. The mean ΔE is 0.0001 eV, so S = ln Z + ⟨ΔE⟩/kT = 0.001 + 0.004 = 0.005 k for the cell, against ln 5040 = 8.525 k for a random arrangement.

At 900 K, kT = 0.07756 eV. For F2, the 10 largest terms g exp(−ΔE/kT), with ΔE in eV for the cell of 46 atoms above its lowest ordering, and g the number of arrangements that an ordering stands for:
1 × exp(−0.0000/0.07756) = 1
1 × exp(−0.2002/0.07756) = 0.07568
1 × exp(−0.2525/0.07756) = 0.03853
1 × exp(−0.2659/0.07756) = 0.03242
1 × exp(−0.3240/0.07756) = 0.01534
1 × exp(−0.3905/0.07756) = 0.006506
1 × exp(−0.5391/0.07756) = 0.0009573
1 × exp(−0.5646/0.07756) = 0.0006892
1 × exp(−0.5746/0.07756) = 0.0006056
1.444 × exp(−0.6908/0.07756) = 0.0001955
The other 502 orderings add 0.0006108.
Z = 1.172, so F = −kT ln Z = -0.0123 eV for the cell, or -0.27 meV/atom. The mean ΔE is 0.0366 eV, so S = ln Z + ⟨ΔE⟩/kT = 0.158 + 0.472 = 0.630 k for the cell, against ln 5040 = 8.525 k for a random arrangement.

For F2 against temperature: the mean energy and the free energy of the arrangements (meV/atom above the lowest state, without vibrations), their entropy and heat capacity (k per atom), the lowest ordering's share, and the Warren–Cowley parameters of nearest shared sites (Ti-Co, Ti-Sb, Ti-Yb, Ti-Au, Co-Sb, Co-Yb, Co-Au, Sb-Yb, Sb-Au, Yb-Au), which are negative where unlike neighbours are commoner than by chance. Where the atoms' sizes differ much, that shell can miss the longer bonds, and since the parameters are normalised by the overall composition they can then pass their usual bounds. An ordering's symmetry copies count as arrangements here. A random arrangement's entropy is 0.185 k per atom.
100 K: E +3.3, F +3.3, S 0.000, C 0.000, lowest 100%, α -1.00 0.33 -1.33 -1.00 1.00 1.00 1.00 1.00 1.00 1.00
200 K: E +3.3, F +3.3, S 0.000, C 0.000, lowest 100%, α -1.00 0.33 -1.33 -1.00 1.00 1.00 1.00 1.00 1.00 1.00
300 K: E +3.3, F +3.3, S 0.000, C 0.001, lowest 100%, α -1.00 0.33 -1.33 -1.00 1.00 1.00 1.00 1.00 1.00 1.00
450 K: E +3.3, F +3.3, S 0.001, C 0.006, lowest 99%, α -1.00 0.33 -1.33 -1.00 0.97 1.00 1.00 1.00 0.99 1.00
600 K: E +3.5, F +3.2, S 0.004, C 0.015, lowest 96%, α -0.98 0.33 -1.33 -0.99 0.89 1.00 1.00 1.00 0.95 1.00
750 K: E +3.7, F +3.1, S 0.009, C 0.024, lowest 92%, α -0.96 0.33 -1.33 -0.98 0.75 1.00 1.00 1.00 0.88 1.00
900 K: E +4.1, F +3.0, S 0.014, C 0.031, lowest 85%, α -0.94 0.33 -1.32 -0.97 0.58 1.00 1.00 1.00 0.79 1.00
1050 K: E +4.5, F +2.8, S 0.019, C 0.035, lowest 78%, α -0.92 0.33 -1.31 -0.95 0.41 1.00 1.00 0.99 0.68 1.00
1200 K: E +5.0, F +2.5, S 0.024, C 0.037, lowest 72%, α -0.90 0.34 -1.30 -0.94 0.26 1.00 1.00 0.98 0.56 1.00
1500 K: E +6.0, F +1.8, S 0.032, C 0.041, lowest 59%, α -0.86 0.34 -1.27 -0.90 0.01 1.00 1.00 0.93 0.32 1.00; 1.7% has left the framework
1800 K: E +7.1, F +0.9, S 0.040, C 0.043, lowest 49%, α -0.84 0.34 -1.24 -0.88 -0.17 1.00 1.00 0.86 0.10 1.00; 3.0% has left the framework; 1.8% rests on samples worth 4 independent ones

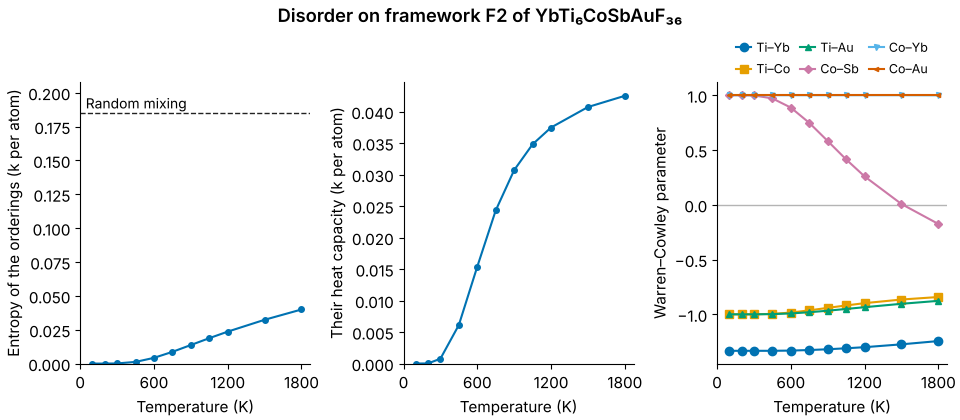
The orderings of framework F2 in equilibrium, without vibrations. Their entropy is 0.000 k per atom at 300 K and 0.014 at 900 K, against 0.185 for random mixing. A negative Warren–Cowley parameter means that unlike neighbours are commoner than by chance (the 6 largest of 10 pairs are shown).

The lowest ordering of F2:
P1; a 5.376, b 11.222, c 11.593, α 93.5, β 94.6, γ 102.3
Yb 0.222 0.661 0.187
Ti 0.844 0.907 0.313
Ti 0.982 0.070 0.758
Ti 0.607 0.386 0.181
Ti 0.497 0.698 0.522
Ti 0.462 0.361 0.481
Ti 0.642 0.578 0.933
Co 0.441 0.024 0.528
Sb 0.468 0.960 0.956
Au 0.044 0.443 0.718
F 0.576 0.433 0.025
F 0.752 0.776 0.422
F 0.545 0.533 0.468
F 0.748 0.694 0.626
F 0.662 0.998 0.400
F 0.486 0.652 0.046
F 0.696 0.074 0.869
F 0.238 0.852 0.034
F 0.532 0.076 0.079
F 0.745 0.895 0.001
F 0.210 0.048 0.900
F 0.369 0.862 0.819
F 0.283 0.678 0.377
F 0.793 0.382 0.572
F 0.758 0.474 0.826
F 0.240 0.063 0.666
F 0.999 0.794 0.234
F 0.396 0.507 0.215
F 0.165 0.345 0.405
F 0.702 0.700 0.849
F 0.937 0.020 0.221
F 0.074 0.230 0.806
F 0.837 0.305 0.149
F 0.445 0.852 0.564
F 0.865 0.912 0.755
F 0.333 0.270 0.160
F 0.239 0.624 0.597
F 0.639 0.357 0.346
F 0.959 0.618 0.020
F 0.536 0.825 0.228
F 0.307 0.513 0.860
F 0.882 0.533 0.222
F 0.130 0.960 0.420
F 0.432 0.196 0.489
F 0.338 0.386 0.624
F 0.760 0.094 0.637
Yb has 7 F at 2.16–2.26 Å; Ti has 6 F at 1.71–2.08 Å; Co has 6 F at 1.99–2.08 Å; Sb has 6 F at 1.84–1.96 Å; Au has 4 F at 2.06–2.17 Å.
Volume 14.76 Å³/atom. Energy +3.3 meV/atom.

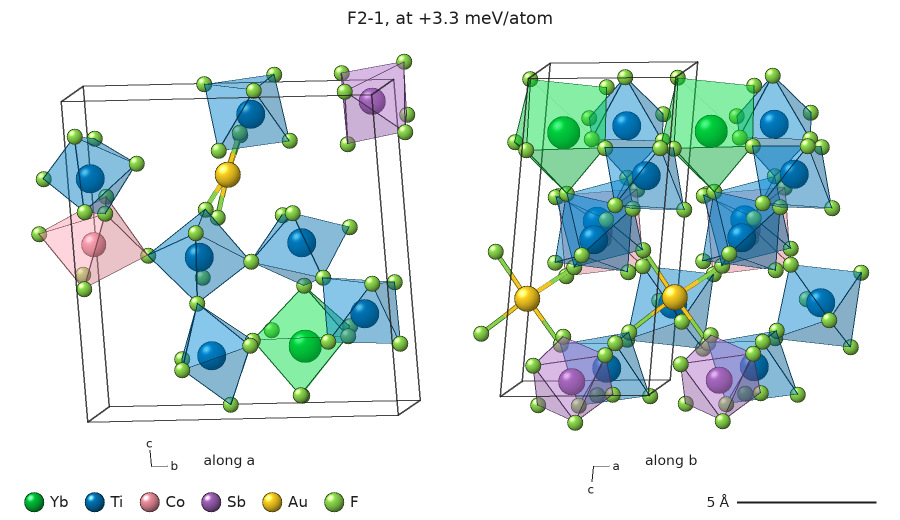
F2-1, at +3.3 meV/atom, seen along a (left) and along b (right), with its conventional cell outlined. Polyhedra are drawn round Yb, Ti, Co and Sb.

The special quasirandom structure of F2, relaxed:
P1; a 5.389, b 11.433, c 11.588, α 76.0, β 78.3, γ 83.2
Yb 0.862 0.701 0.860
Ti 0.864 0.247 0.119
Ti 0.167 0.070 0.585
Ti 0.338 0.486 0.065
Ti 0.702 0.984 0.898
Ti 0.477 0.759 0.599
Ti 0.657 0.289 0.438
Co 0.133 0.514 0.388
Sb 0.933 0.370 0.748
Au 0.050 0.842 0.360
F 0.154 0.020 0.453
F 0.880 0.536 0.786
F 0.028 0.450 0.571
F 0.271 0.378 0.759
F 0.558 0.612 0.995
F 0.913 0.994 0.693
F 0.606 0.173 0.113
F 0.566 0.844 0.866
F 0.547 0.962 0.045
F 0.916 0.093 0.893
F 0.105 0.134 0.120
F 0.491 0.082 0.815
F 0.549 0.610 0.596
F 0.365 0.352 0.381
F 0.492 0.139 0.498
F 0.108 0.366 0.136
F 0.239 0.719 0.743
F 0.689 0.839 0.460
F 0.889 0.632 0.386
F 0.161 0.186 0.668
F 0.977 0.853 0.909
F 0.786 0.223 0.293
F 0.378 0.848 0.270
F 0.439 0.422 0.939
F 0.929 0.325 0.959
F 0.912 0.898 0.220
F 0.568 0.341 0.570
F 0.410 0.568 0.404
F 0.382 0.930 0.631
F 0.740 0.757 0.682
F 0.935 0.197 0.506
F 0.205 0.781 0.513
F 0.082 0.588 0.991
F 0.230 0.547 0.206
F 0.874 0.408 0.364
F 0.606 0.397 0.137
Yb has 7 F at 2.15–2.24 Å; Ti has 5 or 6 F at 1.71–2.10 Å, not counting any longer bonds; Co has 5 F at 1.74–2.06 Å (uncounted ones from 2.12); Sb has 3 F at 1.86–2.02 Å; Au has 4 F at 1.86–2.05 Å.
Volume 14.71 Å³/atom. Energy +89.3 meV/atom.

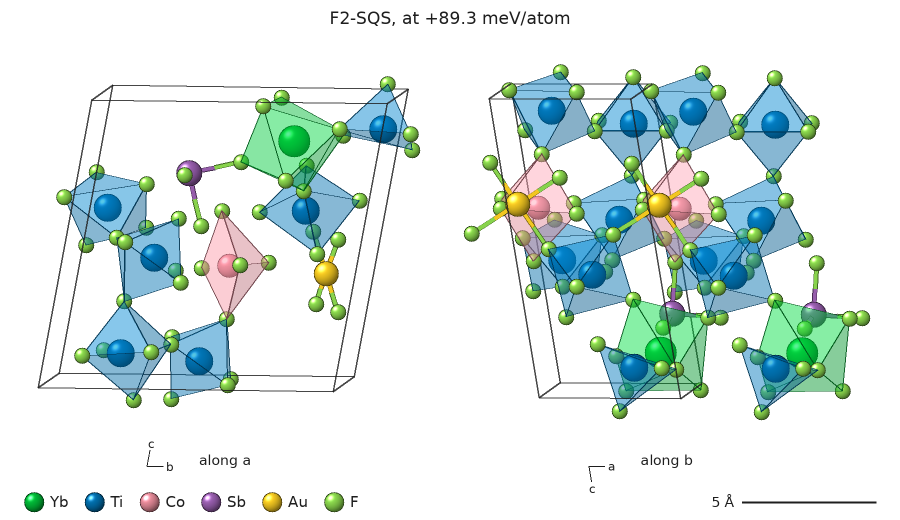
F2-SQS, at +89.3 meV/atom, seen along a (left) and along b (right), with its conventional cell outlined. Polyhedra are drawn round Yb, Ti and Co.

## Framework F3

Framework F3 was taken from state S7. In its cell of 46 atoms, Ti, Co, Sb, Yb and Au share sites, which gives 5040 arrangements. With the shared sites taken as alike it has space group P1, and 1 symmetry operations map the cell on itself. 540 distinct ones were relaxed. A lattice cluster expansion proposed most of them, by importance sampling, but every energy is the potential's own. In 251 the atoms left the framework as they relaxed.

At 300 K, kT = 0.02585 eV. For F3, the 10 largest terms g exp(−ΔE/kT), with ΔE in eV for the cell of 46 atoms above its lowest ordering, and g the number of arrangements that an ordering stands for:
1 × exp(−0.0000/0.02585) = 1
1 × exp(−0.0848/0.02585) = 0.03765
1 × exp(−0.2275/0.02585) = 0.0001506
1 × exp(−0.2863/0.02585) = 1.55e-05
1 × exp(−0.4102/0.02585) = 1.286e-07
1 × exp(−0.4334/0.02585) = 5.236e-08
1 × exp(−0.4371/0.02585) = 4.541e-08
1 × exp(−0.5251/0.02585) = 1.507e-09
1 × exp(−0.5302/0.02585) = 1.239e-09
1 × exp(−0.5967/0.02585) = 9.455e-11
The other 530 orderings add 1.754e-13.
Z = 1.038, so F = −kT ln Z = -0.0010 eV for the cell, or -0.02 meV/atom. The mean ΔE is 0.0031 eV, so S = ln Z + ⟨ΔE⟩/kT = 0.037 + 0.120 = 0.158 k for the cell, against ln 5040 = 8.525 k for a random arrangement.

At 900 K, kT = 0.07756 eV. For F3, the 10 largest terms g exp(−ΔE/kT), with ΔE in eV for the cell of 46 atoms above its lowest ordering, and g the number of arrangements that an ordering stands for:
1 × exp(−0.0000/0.07756) = 1
1 × exp(−0.0848/0.07756) = 0.3352
1 × exp(−0.2275/0.07756) = 0.05321
1 × exp(−0.2863/0.07756) = 0.02493
1 × exp(−0.4102/0.07756) = 0.005048
1 × exp(−0.4334/0.07756) = 0.003741
1 × exp(−0.4371/0.07756) = 0.003568
1 × exp(−0.5251/0.07756) = 0.001146
1 × exp(−0.5302/0.07756) = 0.001074
1 × exp(−0.5967/0.07756) = 0.0004556
The other 530 orderings add 0.0002172.
Z = 1.429, so F = −kT ln Z = -0.0277 eV for the cell, or -0.60 meV/atom. The mean ΔE is 0.0382 eV, so S = ln Z + ⟨ΔE⟩/kT = 0.357 + 0.492 = 0.849 k for the cell, against ln 5040 = 8.525 k for a random arrangement.

For F3 against temperature: the mean energy and the free energy of the arrangements (meV/atom above the lowest state, without vibrations), their entropy and heat capacity (k per atom), the lowest ordering's share, and the Warren–Cowley parameters of nearest shared sites (Ti-Co, Ti-Sb, Ti-Yb, Ti-Au, Co-Sb, Co-Yb, Co-Au, Sb-Yb, Sb-Au, Yb-Au), which are negative where unlike neighbours are commoner than by chance. Where the atoms' sizes differ much, that shell can miss the longer bonds, and since the parameters are normalised by the overall composition they can then pass their usual bounds. An ordering's symmetry copies count as arrangements here. A random arrangement's entropy is 0.185 k per atom.
100 K: E +3.8, F +3.8, S 0.000, C 0.000, lowest 100%, α 1.00 1.00 -4.55 1.00 -15.67 1.00 1.00 1.00 1.00 1.00
200 K: E +3.8, F +3.8, S 0.001, C 0.004, lowest 99%, α 1.00 1.00 -4.51 0.96 -15.67 1.00 1.00 1.00 1.00 1.00
300 K: E +3.8, F +3.7, S 0.003, C 0.008, lowest 96%, α 1.00 1.00 -4.35 0.80 -15.66 1.00 1.00 1.00 1.00 1.00
450 K: E +4.0, F +3.7, S 0.008, C 0.012, lowest 90%, α 0.98 1.00 -3.98 0.44 -15.61 1.00 1.00 1.00 0.95 1.00
600 K: E +4.1, F +3.6, S 0.011, C 0.015, lowest 83%, α 0.93 1.00 -3.59 0.11 -15.43 1.00 1.00 0.99 0.78 1.00
750 K: E +4.4, F +3.4, S 0.015, C 0.018, lowest 76%, α 0.84 1.00 -3.23 -0.15 -15.09 1.00 1.00 0.96 0.47 1.00
900 K: E +4.6, F +3.2, S 0.018, C 0.021, lowest 70%, α 0.73 1.00 -2.90 -0.33 -14.62 1.00 1.00 0.90 0.07 1.00; 1.8% has left the framework
1050 K: E +4.9, F +2.9, S 0.022, C 0.024, lowest 65%, α 0.60 1.00 -2.60 -0.46 -14.05 1.00 1.00 0.80 -0.36 1.00; 2.9% has left the framework
1200 K: E +5.2, F +2.6, S 0.025, C 0.027, lowest 59%, α 0.46 1.00 -2.35 -0.55 -13.42 1.00 1.00 0.66 -0.80 1.00; 4.2% has left the framework
1500 K: E +6.0, F +1.9, S 0.032, C 0.033, lowest 51%, α 0.21 1.00 -1.93 -0.65 -12.12 1.00 1.00 0.35 -1.59 1.00; 7.0% has left the framework
1800 K: E +7.0, F +0.9, S 0.039, C 0.040, lowest 43%, α 0.00 1.00 -1.62 -0.70 -10.83 1.00 1.00 0.04 -2.24 1.00; 10% has left the framework

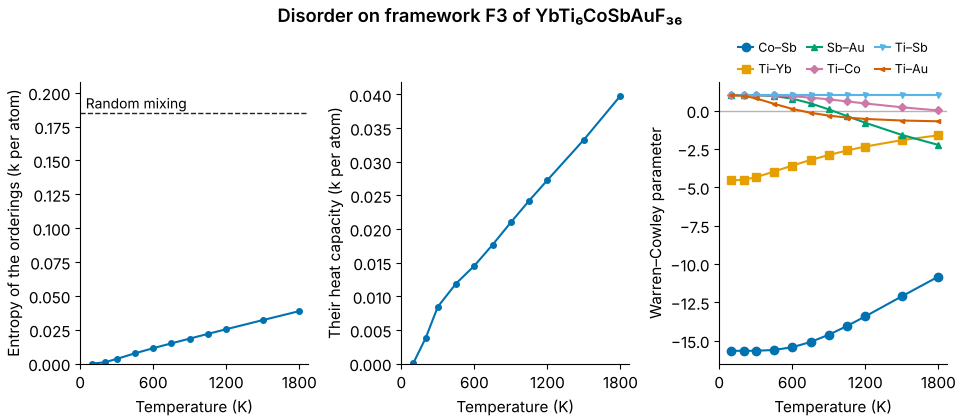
The orderings of framework F3 in equilibrium, without vibrations. Their entropy is 0.003 k per atom at 300 K and 0.018 at 900 K, against 0.185 for random mixing. A negative Warren–Cowley parameter means that unlike neighbours are commoner than by chance (the 6 largest of 10 pairs are shown).

The lowest ordering of F3:
P1; a 5.197, b 10.562, c 12.665, α 112.4, β 98.7, γ 95.5
Yb 0.940 0.386 0.489
Ti 0.068 0.612 0.084
Ti 0.466 0.329 0.952
Ti 0.437 0.907 0.623
Ti 0.333 0.413 0.254
Ti 0.656 0.610 0.686
Ti 0.276 0.120 0.458
Co 0.026 0.981 0.855
Sb 0.592 0.964 0.073
Au 0.760 0.790 0.360
F 0.418 0.066 0.586
F 0.087 0.494 0.181
F 0.134 0.458 0.372
F 0.154 0.248 0.179
F 0.201 0.458 0.982
F 0.397 0.981 0.361
F 0.367 0.945 0.929
F 0.822 0.977 0.205
F 0.576 0.774 0.005
F 0.294 0.952 0.135
F 0.870 0.981 0.991
F 0.618 0.155 0.127
F 0.546 0.599 0.329
F 0.349 0.490 0.579
F 0.131 0.253 0.572
F 0.417 0.308 0.807
F 0.904 0.721 0.200
F 0.702 0.864 0.537
F 0.910 0.764 0.774
F 0.114 0.206 0.370
F 0.038 0.688 0.985
F 0.203 0.185 0.930
F 0.193 0.962 0.714
F 0.504 0.392 0.128
F 0.854 0.469 0.673
F 0.708 0.001 0.755
F 0.599 0.365 0.343
F 0.456 0.750 0.662
F 0.962 0.997 0.428
F 0.384 0.699 0.167
F 0.596 0.239 0.489
F 0.204 0.798 0.494
F 0.718 0.498 0.007
F 0.525 0.594 0.799
F 0.802 0.587 0.547
F 0.720 0.234 0.954
Yb has 8 F at 2.19–2.29 Å; Ti has 6 F at 1.72–2.06 Å; Co has 6 F at 2.01–2.11 Å; Sb has 6 F at 1.84–1.94 Å; Au has 4 F at 2.07–2.15 Å.
Volume 13.61 Å³/atom. Energy +3.8 meV/atom.

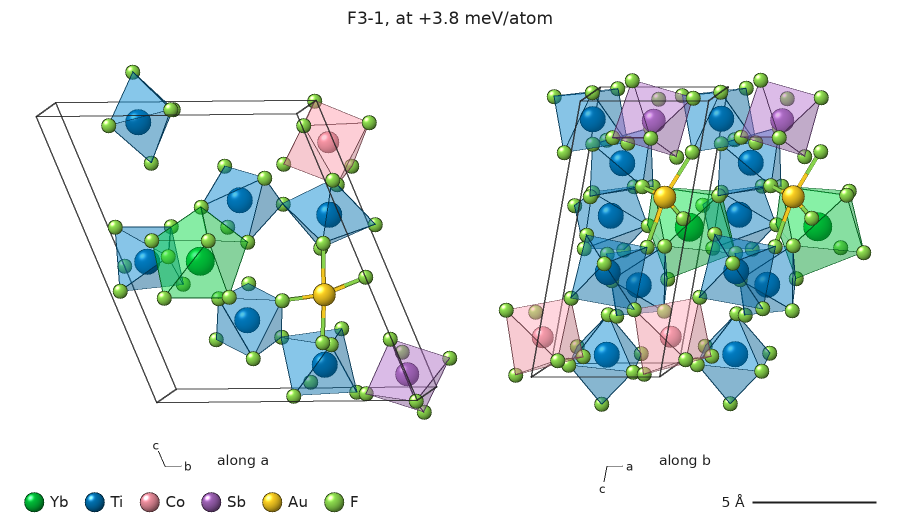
F3-1, at +3.8 meV/atom, seen along a (left) and along b (right), with its conventional cell outlined. Polyhedra are drawn round Yb, Ti, Co and Sb.

The special quasirandom structure of F3, relaxed:
P1; a 5.344, b 10.873, c 11.970, α 113.3, β 95.0, γ 96.4
Yb 0.128 0.175 0.792
Ti 0.071 0.477 0.113
Ti 0.215 0.710 0.600
Ti 0.190 0.338 0.451
Ti 0.820 0.860 0.848
Ti 0.394 0.082 0.063
Ti 0.666 0.183 0.585
Co 0.626 0.551 0.350
Sb 0.532 0.564 0.912
Au 0.770 0.827 0.231
F 0.207 0.523 0.587
F 0.123 0.654 0.177
F 0.000 0.920 0.376
F 0.913 0.940 0.162
F 0.819 0.517 0.982
F 0.969 0.384 0.364
F 0.641 0.971 0.963
F 0.135 0.166 0.110
F 0.376 0.138 0.917
F 0.639 0.220 0.140
F 0.159 0.921 0.939
F 0.425 0.000 0.162
F 0.621 0.704 0.301
F 0.426 0.128 0.667
F 0.437 0.300 0.567
F 0.639 0.513 0.759
F 0.293 0.453 0.220
F 0.940 0.645 0.475
F 0.882 0.007 0.792
F 0.178 0.172 0.351
F 0.007 0.311 0.976
F 0.766 0.724 0.924
F 0.485 0.763 0.731
F 0.526 0.722 0.074
F 0.851 0.292 0.749
F 0.975 0.731 0.715
F 0.558 0.061 0.438
F 0.219 0.880 0.624
F 0.478 0.409 0.408
F 0.800 0.468 0.191
F 0.922 0.285 0.535
F 0.436 0.671 0.487
F 0.368 0.499 0.029
F 0.376 0.370 0.826
F 0.904 0.077 0.604
F 0.232 0.613 0.869
Yb has 7 F at 2.10–2.30 Å; Ti has 5 or 6 F at 1.72–2.07 Å, not counting any longer bonds; Co has 6 F at 1.98–2.13 Å; Sb has 7 F at 1.84–2.02 Å; Au has 4 F at 1.87–2.02 Å.
Volume 13.65 Å³/atom. Energy +72.3 meV/atom.

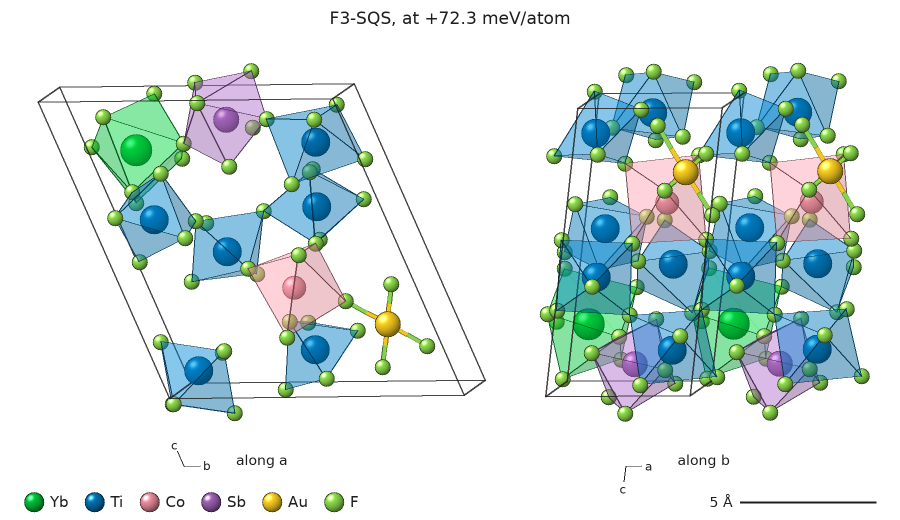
F3-SQS, at +72.3 meV/atom, seen along a (left) and along b (right), with its conventional cell outlined. Polyhedra are drawn round Yb, Ti, Co and Sb.

## Framework F4

Framework F4 was taken from state S3137. In its cell of 46 atoms, Ti, Co, Sb, Yb and Au share sites, which gives 5040 arrangements. With the shared sites taken as alike it has space group P1, and 1 symmetry operations map the cell on itself. 547 distinct ones were relaxed. A lattice cluster expansion proposed most of them, by importance sampling, but every energy is the potential's own. In 354 the atoms left the framework as they relaxed.

At 300 K, kT = 0.02585 eV. For F4, the 10 largest terms g exp(−ΔE/kT), with ΔE in eV for the cell of 46 atoms above its lowest ordering, and g the number of arrangements that an ordering stands for:
1 × exp(−0.0000/0.02585) = 1
1 × exp(−0.0857/0.02585) = 0.0364
1.192 × exp(−0.1030/0.02585) = 0.02214
1 × exp(−0.2774/0.02585) = 2.185e-05
1 × exp(−0.2878/0.02585) = 1.464e-05
1 × exp(−0.2889/0.02585) = 1.4e-05
1 × exp(−0.3087/0.02585) = 6.527e-06
1 × exp(−0.3430/0.02585) = 1.731e-06
1 × exp(−0.4313/0.02585) = 5.683e-08
1 × exp(−0.4539/0.02585) = 2.372e-08
The other 537 orderings add 2.397e-08.
Z = 1.059, so F = −kT ln Z = -0.0015 eV for the cell, or -0.03 meV/atom. The mean ΔE is 0.0051 eV, so S = ln Z + ⟨ΔE⟩/kT = 0.057 + 0.198 = 0.255 k for the cell, against ln 5040 = 8.525 k for a random arrangement.

At 900 K, kT = 0.07756 eV. For F4, the 10 largest terms g exp(−ΔE/kT), with ΔE in eV for the cell of 46 atoms above its lowest ordering, and g the number of arrangements that an ordering stands for:
1 × exp(−0.0000/0.07756) = 1
1 × exp(−0.0857/0.07756) = 0.3314
1.192 × exp(−0.1030/0.07756) = 0.3157
1 × exp(−0.2774/0.07756) = 0.02796
1 × exp(−0.2878/0.07756) = 0.02446
1 × exp(−0.2889/0.07756) = 0.0241
1 × exp(−0.3087/0.07756) = 0.01869
1 × exp(−0.3430/0.07756) = 0.01201
1 × exp(−0.4313/0.07756) = 0.003845
1 × exp(−0.4539/0.07756) = 0.002873
The other 537 orderings add 0.005575.
Z = 1.767, so F = −kT ln Z = -0.0441 eV for the cell, or -0.96 meV/atom. The mean ΔE is 0.0558 eV, so S = ln Z + ⟨ΔE⟩/kT = 0.569 + 0.719 = 1.288 k for the cell, against ln 5040 = 8.525 k for a random arrangement.

For F4 against temperature: the mean energy and the free energy of the arrangements (meV/atom above the lowest state, without vibrations), their entropy and heat capacity (k per atom), the lowest ordering's share, and the Warren–Cowley parameters of nearest shared sites (Ti-Co, Ti-Sb, Ti-Yb, Ti-Au, Co-Sb, Co-Yb, Co-Au, Sb-Yb, Sb-Au, Yb-Au), which are negative where unlike neighbours are commoner than by chance. Where the atoms' sizes differ much, that shell can miss the longer bonds, and since the parameters are normalised by the overall composition they can then pass their usual bounds. An ordering's symmetry copies count as arrangements here. A random arrangement's entropy is 0.185 k per atom.
100 K: E +55.8, F +55.8, S 0.000, C 0.000, lowest 100%, α 1.00 1.00 -1.78 -0.39 1.00 1.00 1.00 1.00 -7.33 1.00
200 K: E +55.8, F +55.8, S 0.001, C 0.006, lowest 99%, α 0.98 1.00 -1.76 -0.39 0.94 1.00 1.00 1.00 -7.28 1.00
300 K: E +55.9, F +55.7, S 0.006, C 0.015, lowest 94%, α 0.89 1.00 -1.68 -0.41 0.71 1.00 1.00 1.00 -7.05 1.00; 3.4% has left the framework; 2.1% rests on samples worth 1 independent ones
450 K: E +56.1, F +55.6, S 0.013, C 0.020, lowest 84%, α 0.68 1.00 -1.52 -0.42 0.23 1.00 1.00 0.99 -6.56 1.00; 9.3% has left the framework; 7.0% rests on samples worth 1 independent ones
600 K: E +56.4, F +55.4, S 0.019, C 0.021, lowest 73%, α 0.46 1.00 -1.37 -0.41 -0.16 1.00 1.00 0.96 -6.12 1.00; 15% has left the framework; 12% rests on samples worth 1 independent ones
750 K: E +56.7, F +55.1, S 0.024, C 0.024, lowest 64%, α 0.28 0.99 -1.26 -0.40 -0.42 1.00 1.00 0.89 -5.77 1.00; 19% has left the framework; 16% rests on samples worth 1 independent ones
900 K: E +57.0, F +54.8, S 0.028, C 0.026, lowest 57%, α 0.13 0.99 -1.17 -0.39 -0.58 1.00 1.00 0.79 -5.47 1.00; 23% has left the framework; 18% rests on samples worth 1 independent ones
1050 K: E +57.3, F +54.4, S 0.032, C 0.028, lowest 50%, α 0.02 0.98 -1.10 -0.38 -0.67 1.00 1.00 0.67 -5.21 1.00; 26% has left the framework; 19% rests on samples worth 1 independent ones
1200 K: E +57.7, F +54.0, S 0.036, C 0.031, lowest 45%, α -0.07 0.96 -1.04 -0.36 -0.70 1.00 1.00 0.54 -4.97 1.00; 29% has left the framework; 20% rests on samples worth 1 independent ones
1500 K: E +58.6, F +53.0, S 0.043, C 0.036, lowest 37%, α -0.19 0.93 -0.96 -0.35 -0.70 1.00 1.00 0.29 -4.56 1.00; 33% has left the framework; 21% rests on samples worth 1 independent ones
1800 K: E +59.6, F +51.7, S 0.050, C 0.041, lowest 30%, α -0.26 0.89 -0.90 -0.35 -0.65 1.00 1.00 0.07 -4.21 0.99; 36% has left the framework; 21% rests on samples worth 1 independent ones

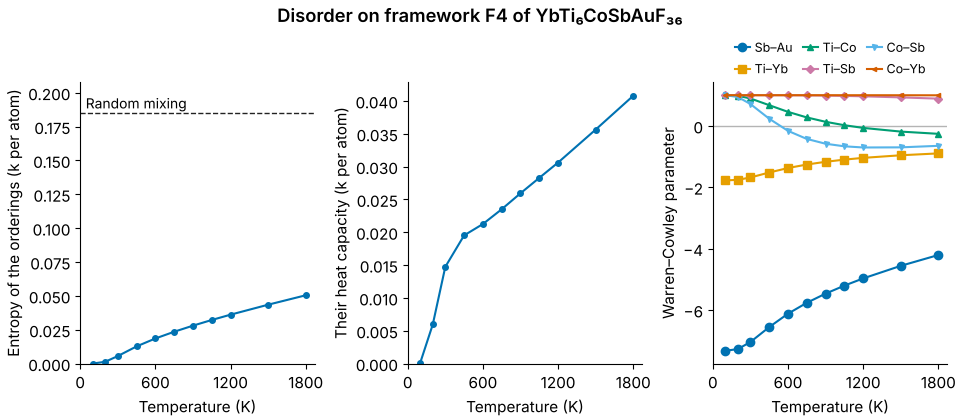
The orderings of framework F4 in equilibrium, without vibrations. Their entropy is 0.006 k per atom at 300 K and 0.028 at 900 K, against 0.185 for random mixing. A negative Warren–Cowley parameter means that unlike neighbours are commoner than by chance (the 6 largest of 10 pairs are shown); up to 36% of the weight is on orderings that left the framework.

The lowest ordering of F4:
P1; a 9.105, b 10.404, c 10.728, α 66.7, β 74.4, γ 70.1
Yb 0.612 0.337 0.393
Ti 0.596 0.991 0.510
Ti 0.996 0.037 0.486
Ti 0.432 0.649 0.460
Ti 0.333 0.552 0.976
Ti 0.957 0.321 0.554
Ti 0.197 0.571 0.270
Co 0.695 0.621 0.705
Sb 0.881 0.345 0.027
Au 0.094 0.572 0.767
F 0.693 0.873 0.415
F 0.832 0.950 0.546
F 0.094 0.926 0.627
F 0.609 0.833 0.678
F 0.907 0.652 0.667
F 0.397 0.007 0.523
F 0.574 0.634 0.562
F 0.161 0.696 0.926
F 0.060 0.474 0.417
F 0.939 0.522 0.976
F 0.828 0.430 0.659
F 0.263 0.665 0.600
F 0.279 0.460 0.880
F 0.735 0.467 0.901
F 0.415 0.831 0.365
F 0.031 0.255 0.143
F 0.345 0.638 0.106
F 0.048 0.727 0.221
F 0.464 0.439 0.544
F 0.115 0.261 0.642
F 0.029 0.313 0.877
F 0.472 0.627 0.832
F 0.798 0.408 0.438
F 0.177 0.483 0.156
F 0.258 0.651 0.374
F 0.722 0.407 0.165
F 0.464 0.388 0.056
F 0.807 0.187 0.067
F 0.084 0.201 0.438
F 0.560 0.586 0.317
F 0.575 0.146 0.575
F 0.874 0.164 0.631
F 0.844 0.188 0.379
F 0.105 0.963 0.361
F 0.598 0.153 0.345
F 0.375 0.412 0.333
Yb has 8 F at 2.17–2.30 Å; Ti has 5 or 6 F at 1.72–2.15 Å, not counting any longer bonds; Co has 6 F at 1.98–2.12 Å; Sb has 6 F at 1.83–1.92 Å; Au has 4 F at 2.01–2.27 Å.
Volume 18.85 Å³/atom. Energy +55.8 meV/atom.

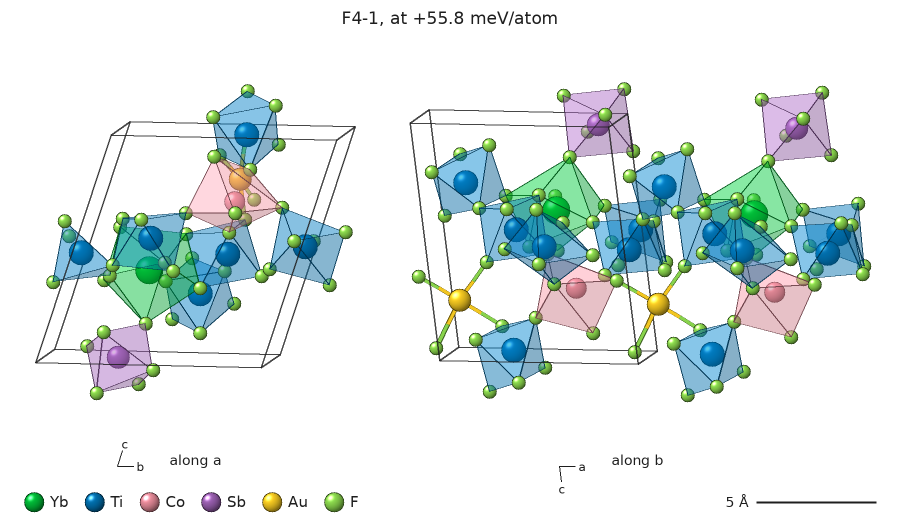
F4-1, at +55.8 meV/atom, seen along a (left) and along b (right), with its conventional cell outlined. Polyhedra are drawn round Yb, Ti, Co and Sb.

The special quasirandom structure of F4, relaxed:
P1; a 8.978, b 10.168, c 10.865, α 110.8, β 103.1, γ 106.7
Yb 0.600 0.321 0.991
Ti 0.935 0.624 0.258
Ti 0.055 0.351 0.006
Ti 0.841 0.078 0.508
Ti 0.345 0.379 0.254
Ti 0.679 0.309 0.633
Ti 0.728 0.755 0.510
Co 0.189 0.999 0.288
Sb 0.072 0.655 0.705
Au 0.271 0.172 0.685
F 0.392 0.355 0.885
F 0.825 0.265 0.974
F 0.069 0.204 0.871
F 0.453 0.118 0.799
F 0.673 0.374 0.810
F 0.446 0.292 0.118
F 0.240 0.636 0.822
F 0.796 0.183 0.678
F 0.561 0.538 0.360
F 0.490 0.147 0.555
F 0.281 0.492 0.374
F 0.907 0.471 0.696
F 0.738 0.209 0.468
F 0.169 0.026 0.468
F 0.016 0.766 0.849
F 0.365 0.966 0.274
F 0.923 0.962 0.591
F 0.645 0.775 0.643
F 0.078 0.514 0.544
F 0.344 0.240 0.320
F 0.600 0.423 0.576
F 0.057 0.226 0.604
F 0.088 0.698 0.423
F 0.645 0.899 0.447
F 0.877 0.653 0.575
F 0.044 0.779 0.219
F 0.854 0.016 0.343
F 0.034 0.025 0.186
F 0.293 0.468 0.120
F 0.207 0.831 0.706
F 0.784 0.430 0.224
F 0.116 0.255 0.130
F 0.048 0.509 0.177
F 0.051 0.474 0.930
F 0.762 0.557 0.075
F 0.811 0.722 0.345
Yb has 7 F at 2.12–2.40 Å; Ti has 6 F at 1.72–2.07 Å; Co has 4 F at 1.72–1.99 Å; Sb has 6 F at 1.84–1.98 Å; Au has 4 F at 2.07–2.23 Å.
Volume 17.95 Å³/atom. Energy +129.4 meV/atom.

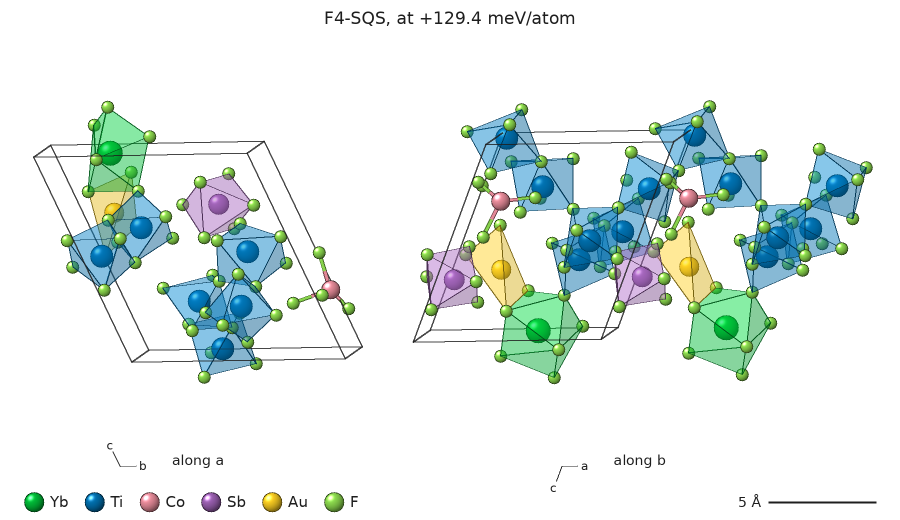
F4-SQS, at +129.4 meV/atom, seen along a (left) and along b (right), with its conventional cell outlined. Polyhedra are drawn round Yb, Ti, Sb and Au.

## Competing phases

269 phases of these elements were relaxed in the same potential. They are known or predicted structures, some with an element swapped. The lowest mixture of them with the composition YbTi6CoSbAuF36, by shares of the atoms, with formation energies in eV per atom:
0.1630 of CoSb2F12 (P-1), -2.3695
0.0290 of TiCoF6 (R-3), -3.0599
0.1957 of YbTiF7 (P21), -3.8181
0.5254 of TiF4 (Pnma), -3.4240
0.0072 of Au (Fm-3m), 0.0000
0.0797 of CoAu2F8 (P21/c), -1.3599
The mixture's formation energy is -3.1293 and that of the lowest state of YbTi6CoSbAuF36 is -3.1048 eV per atom, so the crystal lies 24.5 meV/atom above the mixture at 0 K, without zero-point energy. At 0 K in this potential, YbTi6CoSbAuF36 is unstable against decomposition into CoSb2F12, TiCoF6, YbTiF7, TiF4, Au and CoAu2F8. A competing phase that the list lacks would raise that height.

Other phases, with the space group that each started in, its formation energy in eV per atom and its height in meV per atom above that mixture's plane:
YbAu2F9 (Pbcn) -2.065, +5
Au (P63/mmc) 0.009, +8
Au (Cmcm) 0.009, +8
TiF4 (P21/c) -3.414, +10
YbAu3F12 (R-3c) -1.778, +12
Sb2Au3F18 (P21/c) -1.651, +14
Au3F8 (P21/c) -0.905, +16
Sb3Au3F22 (Pc) -1.810, +16
AuF3 (P6122) -0.931, +19
Sb2AuF12 (P-1) -2.028, +19
TiF4 (P-1) -3.390, +34
CoAuF5 (C2/c) -1.548, +46
SbF5 (I4/m) -2.298, +51
TiAuF6 (P-1) -2.405, +52
SbF5 (C2/c) -2.294, +55
SbF5 (P-1) -2.294, +55
Au2F5 (P-1) -0.847, +58
YbSbF8 (P21/m) -3.076, +58
SbF5 (P21/c) -2.286, +63
YbF3 (Pnma) -4.225, +86
CoF3 (R-3c) -2.035, +121
CoF2 (P42/mnm) -2.324, +129
YbF3 (P-3m1) -4.172, +139
Au2F (P1) -0.283, +140
CoF2 (Pbcn) -2.311, +142
AuF2 (Cmce) -0.698, +147
AuF2 (P21/c) -0.698, +147
CoF3 (P321) -2.006, +150
YbCoF5 (C2/c) -3.359, +156
YbCoF6 (R-3) -3.075, +158
YbCoF5 (P21/c) -3.354, +161
Sb7F29 (P21/c) -2.367, +162
AuF (Pnma) -0.467, +167
SbF4 (P21/c) -2.380, +185
Co2F5 (Fdd2) -2.096, +188
Sb11F43 (P21/c) -2.383, +206
CoF2 (P4/nbm) -2.244, +209
TiSbF7 (P21) -2.957, +230
Sb4F15 (Pca21) -2.388, +246
SbF6 (P212121) -1.904, +290
YbTiF6 (R-3) -3.842, +295
YbCoF7 (P21) -2.719, +296
YbTiF6 (Fm-3m) -3.836, +301
Sb2F7 (P21/m) -2.396, +313
AuF4 (Fdd2) -0.693, +320
Co2F7 (P21) -1.721, +337
Co2F7 (C2/c) -1.699, +359
AuF5 (P21/c) -0.682, +373
AuF5 (Pnma) -0.672, +383
Sb2F13 (P-1) -1.749, +384
Co2F7 (P-1) -1.659, +398
TiF3 (C2/c) -3.543, +421
TiF3 (Pm-3m) -3.526, +437
CoF4 (Fdd2) -1.485, +493
SbF3 (Ama2) -2.393, +497
CoF4 (I41/a) -1.478, +501
CoF4 (Fdd2) -1.477, +502
SbF3 (Pnma) -2.383, +507
SbF3 (Pna21) -2.380, +510
Yb4F15 (R-3c) -3.319, +511
Yb2TiF8 (C2/m) -3.929, +532
YbF4 (C2/c) -3.127, +575
AuF6 (R-3) -0.479, +607
Au2F13 (P-1) -0.470, +628
CoF5 (Pnma) -1.163, +697
CoF6 (C2/c) -1.047, +728
YbTiF5 (C2/c) -3.758, +789
YbTiF5 (P21/c) -3.743, +804
CoF6 (Pnma) -0.859, +916
CoF6 (Im-3m) -0.839, +936
TiAu9 (C2/m) -0.127, +1079
TiAu8 (I4/mmm) -0.104, +1236
F2 (C2/c) 0.000, +1267
F2 (Cmce) 0.001, +1267
F2 (C2/m) 0.002, +1269
YbF2 (Fm-3m) -3.965, +1360
YbF2 (Pnma) -3.931, +1395
YbF2 (P42/mnm) -3.918, +1408
YbAu6 (C2/c) -0.337, +1584
TiF2 (Fm-3m) -3.078, +1784
YbAu5 (F-43m) -0.398, +1842
YbAu5 (P6/mmm) -0.362, +1879
TiAu4 (I4/m) -0.297, +2114
TiAu4 (Pnma) -0.293, +2117
YbAu4 (I4/m) -0.496, +2192
Yb6Au23 (Fm-3m) -0.413, +2368
Yb2Au7 (Cmcm) -0.520, +2468
SbAu2 (Pnma) 0.062, +2648
TiAu3 (Pmmn) -0.341, +2672
TiAu3 (I4/mmm) -0.301, +2713
YbAu3 (Pmmn) -0.588, +2773
YbAu3 (P63/mmc) -0.550, +2811
YbAu3 (Fm-3m) -0.531, +2830
Sb2Au3 (Ibam) 0.055, +3159
Sb4Au5 (P21/c) 0.050, +3498
TiAu2 (I4/mmm) -0.454, +3564
YbAu2 (I4/mmm) -0.706, +3775
YbAu2 (Imma) -0.668, +3812
YbAu2 (P6/mmm) -0.652, +3829
SbAu (Fm-3m) 0.026, +3905
Ti3Au5 (P4/mmm) -0.426, +4094
TiF (R-3m) -2.335, +4325
Ti2Au3 (P4/nmm) -0.451, +4370
Ti2Au3 (I4/mmm) -0.408, +4413
Ti7Au10 (Cmce) -0.405, +4558
Sb3Au2 (R-3m) 0.012, +4667
Ti3Au4 (I4/mmm) -0.451, +4714
Sb3Au2 (C2/m) 0.111, +4766
YbSbAu2 (Fm-3m) -0.522, +4779
Co (P-3m1) 0.000, +4825
Co (P63/mmc) 0.000, +4825
Co (P63/mmc) 0.003, +4828
Co (Fm-3m) 0.009, +4835
Yb3Au4 (R-3) -0.739, +5022
Sb2Au (Pa-3) -0.050, +5123
YbCo28 (I-43m) 0.033, +5156
YbCo13 (Fm-3c) 0.000, +5440
TiCo8 (I4/mmm) -0.061, +5567
TiAu (P4/nmm) -0.446, +5580
TiAu (Pmma) -0.398, +5628
Yb2Co17 (R-3m) -0.072, +5660
Yb2Co17 (P63/mmc) -0.072, +5661
TiCo7 (Fm-3m) -0.056, +5673
TiAu (Pm-3m) -0.339, +5688
Sb3Au (R-3m) 0.016, +5834
TiCo5 (Cmmm) -0.116, +5914
YbAu (Cmcm) -0.774, +5947
YbAu (P21/m) -0.773, +5948
YbAu (Pnma) -0.773, +5949
YbAu (Pm-3m) -0.767, +5955
Yb2TiCo16 (R3m) -0.112, +6000
CoSb (P63/mmc) -0.205, +6087
YbCo5 (P6/mmm) -0.073, +6189
YbSbAu (P63mc) -0.859, +6208
Ti6Co23 (Fm-3m) -0.107, +6214
YbSbAu (Pnma) -0.840, +6228
YbSbAu (P63/mmc) -0.840, +6228
YbSbAu (F-43m) -0.832, +6236
Ti2Co7 (Fmmm) -0.153, +6278
Ti2Co7 (C2/m) -0.153, +6278
Yb3Sb4Au3 (I-43d) -0.745, +6391
Co2Sb3 (R-3c) -0.160, +6425
TiCo3 (Pm-3m) -0.200, +6433
TiCo3 (P63/mmc) -0.189, +6443
Yb6Co23 (Fm-3m) -0.116, +6492
Sb5Au (C2/m) 0.030, +6495
CoSb2 (P21/c) -0.234, +6547
CoSb2 (Pnnm) -0.222, +6559
Yb2Co7 (R-3m) -0.114, +6626
YbSb2Au (P4/nmm) -0.607, +6633
Yb5Au4 (P21/c) -0.720, +6748
Yb5Au4 (Pnma) -0.720, +6748
CoSb3 (Im-3) -0.232, +6794
YbCo3 (R-3m) -0.134, +6845
YbCo3 (P63/mmc) -0.134, +6846
TiCo2 (P63/mmc) -0.253, +6982
TiCo2 (Fd-3m) -0.251, +6983
Yb3Sb3Au2 (P63/mmc) -0.871, +7080
YbCo4Sb12 (Im-3) -0.298, +7105
Ti3Co5 (Pbam) -0.285, +7251
Yb3Au2 (P4/mbm) -0.678, +7388
Yb3Au2 (R-3) -0.673, +7393
TiCoSb (F-43m) -0.683, +7530
YbCo2 (Fd-3m) -0.165, +7532
YbCo2 (P63/mmc) -0.159, +7539
Ti3Co4 (R-3) -0.296, +7627
Ti2Au (I4/mmm) -0.358, +7678
Yb2SbAu (Fm-3m) -0.929, +7732
Sb (R-3m) 0.000, +7758
Yb5Au3 (I4/mcm) -0.641, +7760
YbCoSb3 (Pbcm) -0.511, +7798
Sb (Pmma) 0.044, +7802
Sb (Pm-3m) 0.044, +7802
YbCoSb2 (P4/nmm) -0.566, +7880
TiCo (Pm-3m) -0.334, +8105
Yb2Co3 (Cmce) -0.109, +8164
Yb2Au (Pnma) -0.581, +8380
Ti3Au (Pm-3n) -0.355, +8684
Ti4Co3 (R-3) -0.237, +8718
TiSb2 (I4/mcm) -0.469, +8721
Ti5Sb3Au (P63/mcm) -0.553, +8729
TiSb2 (Pnnm) -0.412, +8778
TiSb2 (Pnma) -0.388, +8802
Ti5Sb9 (P4/n) -0.430, +8863
Yb7Au3 (P63mc) -0.512, +8898
Ti3Co2 (P4/mmm) -0.258, +8904
Ti5Sb2Au (I4/mcm) -0.515, +8958
YbCo (Pnma) -0.065, +9069
YbCo (Cmcm) -0.064, +9070
Ti5Co3 (P4/mmm) -0.258, +9084
YbTiSb3 (Pbcm) -0.655, +9099
Yb5Au2 (C2/c) -0.498, +9104
YbCo (R-3m) -0.009, +9125
Ti8Sb9 (P4/nmm) -0.502, +9277
Ti5CoSb3 (P63/mcm) -0.519, +9299
Ti4CoSb2 (I4/mcm) -0.476, +9317
Yb3TiSb5 (P63/mcm) -0.801, +9330
TiSb (P213) -0.563, +9343
TiSb (Cmcm) -0.544, +9362
TiSb (P63/mmc) -0.542, +9364
Ti10Sb5Au (I422) -0.558, +9399
Ti2Co (Fd-3m) -0.230, +9414
TiSb (P63/mmc) -0.487, +9419
Ti2Co (I4/mmm) -0.224, +9419
Ti5CoSb2 (I4/mcm) -0.470, +9606
Ti6SbAu (Pm-3) -0.379, +9631
Yb3Au (Pnma) -0.435, +9647
Yb3Au (Cmcm) -0.432, +9650
Ti4Sb3 (I-43d) -0.537, +9676
Ti10CoSb5 (I422) -0.542, +9717
Ti10Sb7 (P-31m) -0.560, +9725
Ti6CoSb2 (P-62m) -0.448, +9848
Ti5Sb3 (Pnma) -0.559, +9884
Ti5Sb3 (P63/mcm) -0.536, +9906
Ti7Sb4 (P21/c) -0.546, +9945
Yb3Co2 (Pnnm) -0.042, +9954
Ti7Sb4 (C2/m) -0.511, +9981
Ti2Sb (I4/mmm) -0.529, +10093
Ti3Co (Cmcm) -0.135, +10112
Ti2Sb (P-62m) -0.482, +10139
Ti3Co (Pm-3n) -0.060, +10187
Ti11Sb5 (I422) -0.496, +10215
Yb5CoSb2 (Pnma) -0.623, +10321
Ti3Sb (Pm-3n) -0.409, +10571
Ti3Sb (I-4) -0.400, +10579
Ti3Sb (P63/mmc) -0.388, +10591
Ti3Sb (I4/mcm) -0.350, +10630
Yb5Co2 (C2/c) -0.028, +10953
Ti13Sb3 (Pmm2) -0.282, +10966
Ti5Sb (Cmmm) -0.253, +11084
Yb3Co (Pnma) -0.020, +11269
Ti8Sb (I4/mmm) -0.156, +11420
Ti (P63/mmc) 0.000, +12053
Ti (P6/mmm) 0.010, +12063
Ti (Fm-3m) 0.069, +12122
Yb (P63/mmc) 0.000, +13443
Yb (Fm-3m) 0.007, +13450
Yb (Im-3m) 0.010, +13453

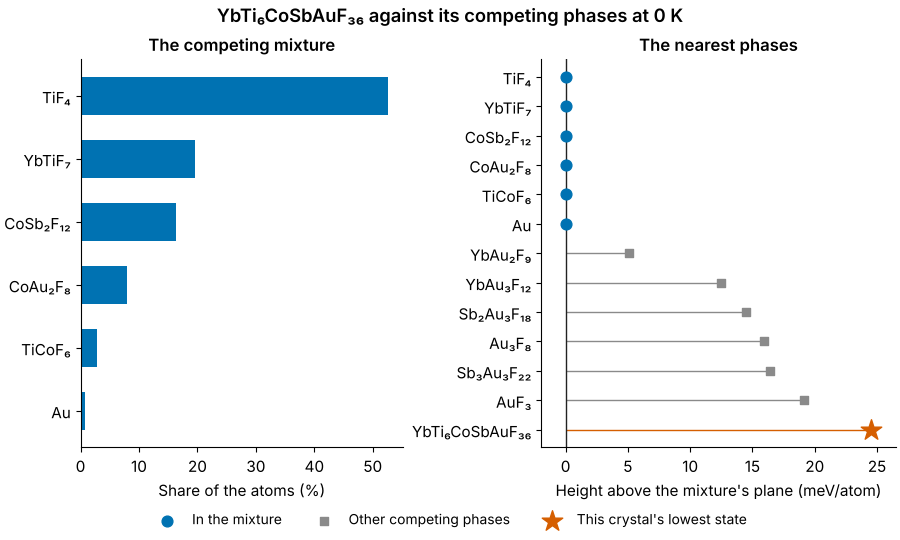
At 0 K the lowest state of YbTi6CoSbAuF36 lies 24.5 meV/atom above the lowest mixture of the competing phases that were tried, which by shares of the atoms is 53% TiF4, 20% YbTiF7, 16% CoSb2F12, 8.0% CoAu2F8, 2.9% TiCoF6 and 0.7% Au. On the right, the lowest form of each nearby phase is set against a plane through the mixture's energies.

## The polymorphs against temperature

A polymorph is one ordered structure, or one framework with all its orderings, and states of nearly the same structure count as one. Its free energy is its static energy, with the free energy of its own orderings if it has any, plus harmonic vibrations, which for a framework are interpolated between those of up to three orderings. The symmetry copies of a framework's lowest ordering don't count as entropy in it, though some may remain where its symmetry wasn't found. Polymorphs don't mix: at each temperature the crystal takes the one of lowest free energy. The harmonic estimate flatters floppy frameworks, above all when hot, and knows nothing of melting. Orderings are worked out for only a few frameworks at most, so any other polymorph has no entropy of mixing, and its free energy is an upper bound.

The polymorphs in order of free energy at 300 K, with the space group (at a tolerance of its own, so it can differ from the other tables') and the volume in Å³/atom of the lowest state, and the energy in meV per atom above the products: static, and then the free energy at 100, 300, 600 and 900 K:
F1, P1, 14.68: +24.6; +24.0, +23.5, +32.9, +103.7 (orderings of one framework)
F2, P1, 14.76: +27.8; +26.8, +25.8, +34.3, +104.1 (orderings of one framework)
S10, P1, 14.49: +29.0; +28.4, +27.9, +37.5, +108.4
F3, P1, 13.61: +28.3; +28.3, +28.8, +39.7, +111.9 (orderings of one framework)
S24, P1, 14.35: +30.0; +29.5, +28.9, +38.1, +108.9
S22, P1, 13.81: +29.9; +29.8, +30.0, +40.5, +112.4
S31, P1, 13.75: +30.6; +30.5, +30.7, +41.2, +113.2
S30, P1, 13.69: +30.6; +30.6, +30.9, +41.6, +113.8
S60, P1, 14.66: +32.7; +32.0, +31.0, +39.7, +109.8
S34, P1, 13.81: +31.0; +30.9, +31.1, +41.6, +113.6
S35, P1, 13.62: +31.0; +31.0, +31.6, +42.6, +115.1
S39, P1, 14.24: +31.9; +31.6, +31.8, +42.2, +114.1
S62, P1, 14.37: +32.8; +32.2, +31.9, +41.6, +112.8
S94, P1, 14.52: +34.0; +33.5, +32.9, +42.1, +112.8
S111, P1, 14.98: +35.1; +34.3, +33.2, +41.6, +111.6
S117, P1, 14.92: +35.2; +34.5, +33.4, +42.0, +112.1
S156, P1, 14.18: +37.1; +36.2, +34.9, +43.1, +112.7
S269, P1, 14.11: +41.0; +40.2, +39.3, +48.0, +118.3
S575, P1, 14.38: +46.8; +45.9, +44.3, +52.2, +121.5
S472, P1, 16.31: +45.3; +45.4, +45.4, +55.7, +127.5 (vibrations borrowed from the most alike state)
F4, P1, 18.85: +80.3; +79.6, +78.2, +86.3, +155.6 (orderings of one framework)

Would YbTi6CoSbAuF36 split into other compounds? At each temperature in K, its lowest polymorph, that polymorph's free energy in meV per atom above the products', so that it splits where this is positive, and the reaction:
0 (static): S1, +24.5; 6 YbTi6CoSbAuF36 → 3 CoSb2F12 + TiCoF6 + 6 YbTiF7 + 29 TiF4 + 2 Au + 2 CoAu2F8
100: F1, +24.0; 6 YbTi6CoSbAuF36 → 2 CoAu2F8 + 6 YbTiF7 + 3 CoSb2F12 + TiCoF6 + 29 TiF4 + 2 Au
200: F1, +23.8; 6 YbTi6CoSbAuF36 → 2 CoAu2F8 + 6 YbTiF7 + 3 CoSb2F12 + TiCoF6 + 29 TiF4 + 2 Au
300: F1, +23.5; 6 YbTi6CoSbAuF36 → 2 CoAu2F8 + 6 YbTiF7 + 3 CoSb2F12 + TiCoF6 + 29 TiF4 + 2 Au
450: F1, +23.1; 6 YbTi6CoSbAuF36 → 2 CoAu2F8 + 6 YbTiF7 + 3 CoSb2F12 + TiCoF6 + 29 TiF4 + 2 Au
600: F1, +32.9; 6 YbTi6CoSbAuF36 → 2 CoAu2F8 + 6 YbTiF7 + 3 CoSb2F12 + TiCoF6 + 2 Au + 29 TiF4 (gas)
750: F1, +64.0; 3 YbTi6CoSbAuF36 → Au + 3 CoF2 + 2 YbF3 + YbAu2F9 + 18 TiF4 (gas) + 3 SbF5 (gas)
900: F1, +103.7; 3 YbTi6CoSbAuF36 → Au + 3 CoF2 + 2 YbF3 + YbAu2F9 + 18 TiF4 (gas) + 3 SbF5 (gas)

In this potential, at 100, 200, 300 and 450 K YbTi6CoSbAuF36 is unstable, and would split into Au, CoAu2F8, CoSb2F12, TiCoF6, TiF4 and YbTiF7; at 600 K it is unstable, and would split into Au, CoAu2F8, CoSb2F12, TiCoF6, YbTiF7 and TiF4 gas; at 750 and 900 K it is unstable, and would split into Au, CoF2, YbAu2F9, YbF3, SbF5 gas and TiF4 gas. The products are the lowest mixture of the competing phases at each temperature, as ordered harmonic solids or ideal gases at 1 bar. There are no liquids, so a temperature at which a gas appears is rough. They form no solid solutions, which flatters a hot crystal. Nothing here says how fast it would split. Among the products at 0 K, CoSb2F12, TiCoF6, YbTiF7 and CoAu2F8 came from a known structure with an element swapped. CoSb2F12 and TiF4 had over 1% of imaginary modes in a small supercell, which were counted as real, so the products' free energy is rough.

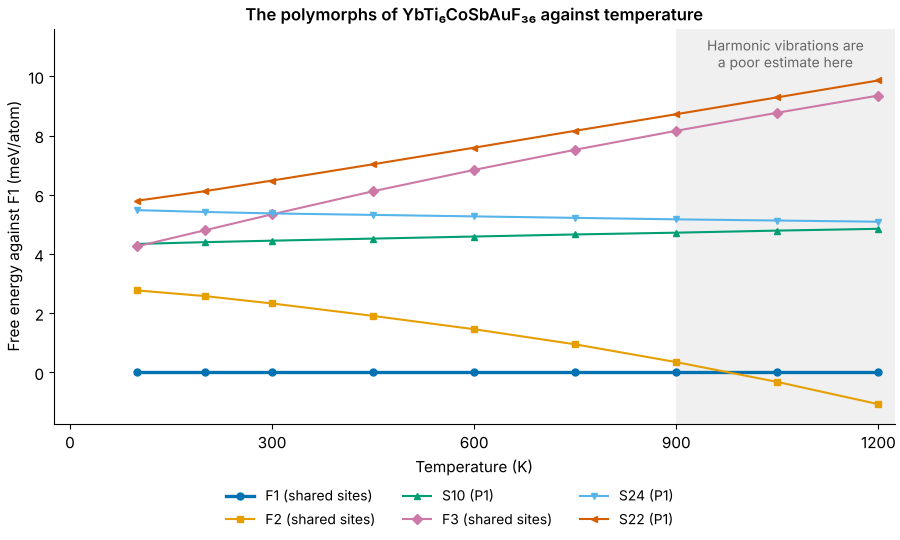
The free energies of the 6 polymorphs that come nearest to the lowest at some temperature up to 900 K, each with harmonic vibrations and any orderings of its own. The lowest is F1 from 100 to 900 K. The next is F2 at 300 K, 2.3 meV/atom higher, and F2 at 900 K, 0.3 meV/atom higher.

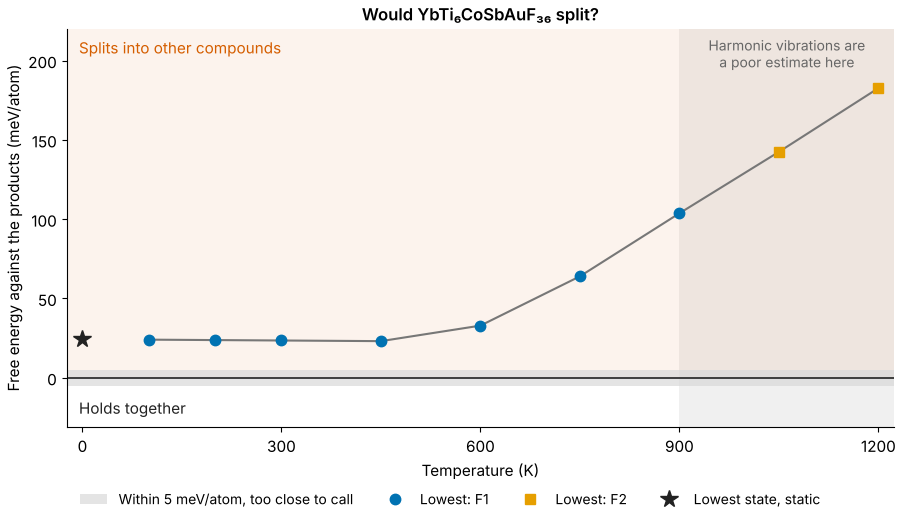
The free energy of the lowest polymorph against the lowest products at each temperature, in the learned potential with harmonic vibrations on both sides. It lies at +23.5 meV/atom at 300 K and +103.7 at 900 K. The products are Au, CoAu2F8, CoSb2F12, TiCoF6, TiF4 and YbTiF7 at 300 K, and Au, CoF2, YbAu2F9, YbF3, SbF5 gas and TiF4 gas at 900 K. By 1200 K they are Au, YbAu2F9, YbF3, CoF3 gas, SbF5 gas and TiF4 gas. They form no solid solutions, and nothing is allowed to melt.
